# Adsorption of small molecules: Fr5Hg, polymorph S147

Fr5Hg is treated as an alloy, with no charges.

## Set-up

The slabs are cut from polymorph S147, as DFT relaxed it. Its indices are those of the surface energies.

The adsorption energy is E = E_both − E_slab − E_molecule, which is negative where the molecule binds. It bears on how the crystal takes to air, and on its use as a sensor or a catalyst.

The face is (0 0 −1), on its best cut. It is the upper side of the (001) slab, whose other side differs and isn't searched. It is in a slab of 48 atoms whose surface cell is 10.54 by 9.52 Å at 89.9°, with one molecule in it. The sites are searched in PET-MAD, an open machine-learned potential trained on r²SCAN, with the D3 dispersion correction added. In each try the molecule is turned at random, lowered at a random place until it touches, and relaxed together with 12 of the slab's atoms. Those over 4 Å under the top are held. Water is also started split, as OH and H. A molecule counts as split if its own bonds have changed. After each try the molecule is taken away and the face relaxed again. If that lies over 0.05 eV under the clean face, the molecule has also set off a change of the face, and E_slab is the changed face's energy. A try doesn't count if it gains over 6 eV, if it only swaps an H with the slab, or if the molecule or a piece of it ends over 4.5 Å from the slab.

## The search

PET-MAD returned −41.6300 eV for the clean slab, and the following for the molecules alone.

| Molecule | Energy (eV) | Bonds (Å) |
| --- | --- | --- |
| H₂O | −15.3019 | O–H 0.96, O–H 0.96 |
| CO₂ | −24.7570 | C–O 1.16, C–O 1.16 |
| CO | −16.0395 | O–C 1.13 |
| NH₃ | −20.7768 | N–H 1.01, N–H 1.01, N–H 1.01 |

### H₂O

The contacts are the shortest distance from each of the molecule's elements to the slab, and name the molecule's atom first. The height is its mean above the face's outermost atom.

| Started | Ended | Energy (eV) | E_slab (eV) | Adsorption energy (eV) | Its bonds (Å) | Closest contacts (Å) | Height (Å) | Face's largest move (Å) | Counts |
| --- | --- | --- | --- | --- | --- | --- | --- | --- | --- |
| split | split | −57.8469 | −41.6300 | −0.915 | O–H 0.96 | H–Hg 2.04, O–Fr 2.88 | 0.49 | 0.74 | yes |
| split | split | −57.8431 | −41.6300 | −0.911 | O–H 0.97 | H–Hg 2.04, O–Fr 2.88 | 0.50 | 0.75 | yes |
| split | split | −57.8383 | −41.6300 | −0.906 | O–H 0.96 | H–Hg 2.04, O–Fr 2.89 | 0.61 | 0.59 | yes |
| split | split | −57.8351 | −41.6300 | −0.903 | O–H 0.97 | H–Hg 2.04, O–Fr 2.89 | 0.53 | 0.72 | yes |
| split | split | −57.8326 | −41.6300 | −0.901 | O–H 0.97 | H–Hg 2.04, O–Fr 2.89 | 0.46 | 0.74 | yes |
| split | split | −57.7716 | −41.6300 | −0.840 | O–H 0.97 | H–Hg 2.01, O–Fr 2.89 | 0.50 | 0.41 | yes |
| split | split | −57.7709 | −41.6300 | −0.839 | O–H 0.97 | H–Hg 2.01, O–Fr 2.89 | 0.53 | 0.34 | yes |
| split | split | −57.7674 | −41.6300 | −0.835 | O–H 0.97 | H–Hg 2.01, O–Fr 2.89 | 0.43 | 0.59 | yes |
| split | split | −57.7576 | −41.6300 | −0.826 | O–H 0.97 | H–Hg 2.01, O–Fr 2.87 | 0.38 | 0.64 | yes |
| split | split | −57.7561 | −41.6300 | −0.824 | O–H 0.97 | H–Hg 2.01, O–Fr 2.88 | 0.53 | 0.48 | yes |
| split | split | −57.7549 | −41.6300 | −0.823 | O–H 0.97 | H–Hg 2.00, O–Fr 2.87 | 0.46 | 0.50 | yes |
| split | split | −57.7156 | −41.6300 | −0.784 | O–H 0.96 | H–Hg 2.19, O–Fr 2.88 | 0.42 | 0.43 | yes |
| split | split | −57.5349 | −41.6300 | −0.603 | O–H 0.97 | H–Fr 2.82, O–Fr 2.85 | 0.81 | 0.93 | yes, though still falling |
| whole | whole | −57.4413 | −41.6300 | −0.509 | O–H 0.96, O–H 0.99 | H–Hg 2.64, O–Fr 3.17 | 1.03 | 0.25 | yes |
| split | whole | −57.4212 | −41.6300 | −0.489 | O–H 0.96, O–H 0.99 | H–Hg 2.65, O–Fr 3.18 | 1.03 | 0.26 | yes |
| whole | whole | −57.1985 | −41.6300 | −0.266 | O–H 0.96, O–H 0.96 | O–Fr 3.14, H–Fr 3.54 | 2.77 | 0.17 | yes |
| whole | whole | −57.1876 | −41.6300 | −0.256 | O–H 0.96, O–H 0.96 | O–Fr 3.14, H–Fr 3.69 | 2.87 | 0.20 | yes |
| whole | whole | −57.1875 | −41.6300 | −0.256 | O–H 0.97, O–H 0.97 | O–Fr 3.29, H–Fr 3.42 | 1.96 | 0.13 | yes |
| whole | whole | −57.1829 | −41.6300 | −0.251 | O–H 0.96, O–H 0.96 | O–Fr 3.17, H–Fr 3.78 | 3.25 | 0.13 | yes |
| whole | whole | −57.1818 | −41.6300 | −0.250 | O–H 0.96, O–H 0.96 | O–Fr 3.13, H–Fr 3.77 | 3.26 | 0.20 | yes |
| whole | whole | −57.1799 | −41.6300 | −0.248 | O–H 0.96, O–H 0.96 | O–Fr 3.16, H–Fr 3.74 | 3.15 | 0.22 | yes |
| whole | whole | −57.1786 | −41.6300 | −0.247 | O–H 0.96, O–H 0.96 | O–Fr 3.20, H–Fr 3.84 | 3.18 | 0.20 | yes |
| whole | whole | −57.1684 | −41.6300 | −0.236 | O–H 0.96, O–H 0.96 | O–Fr 3.13, H–Fr 3.74 | 3.27 | 0.21 | yes |
| whole | whole | −57.1646 | −41.6300 | −0.233 | O–H 0.96, O–H 0.96 | O–Fr 3.17, H–Fr 3.79 | 3.36 | 0.17 | yes |
| whole | whole | −57.1623 | −41.6300 | −0.230 | O–H 0.96, O–H 0.96 | O–Fr 3.22, H–Fr 3.78 | 2.88 | 0.15 | yes |
| whole | whole | −57.1283 | −41.6300 | −0.196 | O–H 0.96, O–H 0.96 | H–Fr 3.83, O–Fr 4.03 | 4.07 | 0.17 | yes |
| whole | whole | −57.1241 | −41.6300 | −0.192 | O–H 0.96, O–H 0.96 | H–Fr 3.81, O–Fr 3.86 | 3.98 | 0.13 | yes |
| whole | whole | −57.1059 | −41.6300 | −0.174 | O–H 0.96, O–H 0.96 | H–Fr 3.82, O–Fr 3.82 | 3.98 | 0.13 | yes |

### CO₂

| Started | Ended | Energy (eV) | E_slab (eV) | Adsorption energy (eV) | Its bonds (Å) | Closest contacts (Å) | Height (Å) | Face's largest move (Å) | Counts |
| --- | --- | --- | --- | --- | --- | --- | --- | --- | --- |
| whole | whole | −66.8303 | −41.6300 | −0.443 | C–O 1.17, C–O 1.17 | C–Fr 5.87, O–Fr 5.97 | 5.06 | 0.15 | no: it left the face |
| whole | whole | −66.7913 | −41.6300 | −0.404 | C–O 1.16, C–O 1.17 | O–Fr 5.99, C–Fr 6.33 | 5.77 | 0.13 | no: it left the face |
| whole | whole | −66.7360 | −41.6300 | −0.349 | C–O 1.17, C–O 1.17 | O–Fr 4.19, C–Fr 5.06 | 4.51 | 0.20 | yes |
| whole | whole | −66.7300 | −41.6300 | −0.343 | C–O 1.17, C–O 1.17 | O–Fr 4.46, C–Fr 5.25 | 4.55 | 0.16 | yes |
| whole | whole | −66.6889 | −41.6300 | −0.302 | C–O 1.17, C–O 1.17 | O–Fr 4.29, C–Fr 5.19 | 4.61 | 0.19 | yes |
| whole | whole | −66.6809 | −41.6300 | −0.294 | C–O 1.17, C–O 1.17 | O–Fr 4.43, C–Fr 5.35 | 4.49 | 0.24 | yes |
| whole | whole | −66.6808 | −41.6300 | −0.294 | C–O 1.17, C–O 1.17 | C–Fr 4.37, O–Fr 4.43 | 3.92 | 0.21 | yes |
| whole | whole | −66.6805 | −41.6300 | −0.293 | C–O 1.17, C–O 1.17 | O–Fr 4.97, C–Fr 5.23 | 4.54 | 0.24 | no: it left the face |
| whole | whole | −66.6722 | −41.6300 | −0.285 | C–O 1.17, C–O 1.17 | C–Fr 4.43, O–Fr 4.50 | 4.01 | 0.28 | yes |
| whole | whole | −66.6708 | −41.6300 | −0.284 | C–O 1.17, C–O 1.17 | O–Fr 4.32, C–Fr 4.33 | 3.90 | 0.19 | yes |
| whole | whole | −66.6684 | −41.6300 | −0.281 | C–O 1.17, C–O 1.17 | C–Fr 4.21, O–Fr 4.24 | 3.52 | 0.20 | yes |
| whole | whole | −66.6532 | −41.6300 | −0.266 | C–O 1.17, C–O 1.17 | C–Fr 4.14, O–Fr 4.24 | 3.45 | 0.22 | yes |
| whole | whole | −66.6469 | −41.6300 | −0.260 | C–O 1.17, C–O 1.17 | C–Fr 4.17, O–Fr 4.28 | 3.80 | 0.22 | yes |
| whole | whole | −66.6345 | −41.6300 | −0.247 | C–O 1.17, C–O 1.17 | O–Fr 3.90, C–Fr 4.02 | 3.43 | 0.22 | yes |

### CO

| Started | Ended | Energy (eV) | E_slab (eV) | Adsorption energy (eV) | Its bonds (Å) | Closest contacts (Å) | Height (Å) | Face's largest move (Å) | Counts |
| --- | --- | --- | --- | --- | --- | --- | --- | --- | --- |
| whole | whole | −57.9103 | −41.6300 | −0.241 | O–C 1.13 | O–Fr 5.98, C–Fr 6.87 | 6.24 | 0.08 | no: it left the face |
| whole | whole | −57.8958 | −41.6300 | −0.226 | O–C 1.17 | C–Hg 2.62, O–Fr 3.42 | 0.80 | 0.30 | yes |
| whole | whole | −57.8853 | −41.6300 | −0.216 | O–C 1.18 | C–Hg 2.61, O–Fr 3.25 | 0.74 | 0.25 | yes |
| whole | whole | −57.8631 | −41.6300 | −0.194 | O–C 1.15 | C–Fr 3.22, O–Fr 3.76 | 1.70 | 0.22 | yes |
| whole | whole | −57.8554 | −41.6300 | −0.186 | O–C 1.16 | C–Fr 3.24, O–Fr 3.75 | 1.61 | 0.19 | yes |
| whole | whole | −57.8460 | −41.6300 | −0.177 | O–C 1.16 | C–Fr 3.27, O–Fr 3.79 | 1.55 | 0.28 | yes |
| whole | whole | −57.7357 | −41.6300 | −0.066 | O–C 1.13 | C–Fr 4.43, O–Fr 4.83 | 4.47 | 0.11 | yes |
| whole | whole | −57.7244 | −41.6300 | −0.055 | O–C 1.14 | C–Fr 3.47, O–Fr 4.10 | 2.99 | 0.17 | yes |
| whole | whole | −57.7066 | −41.6300 | −0.037 | O–C 1.14 | C–Fr 3.61, O–Fr 4.03 | 3.40 | 0.17 | yes |
| whole | whole | −57.7050 | −41.6300 | −0.036 | O–C 1.14 | C–Fr 3.54, O–Fr 4.29 | 3.29 | 0.13 | yes |
| whole | whole | −57.6760 | −41.6300 | −0.007 | O–C 1.14 | C–Fr 3.53, O–Fr 4.17 | 3.69 | 0.19 | yes |
| whole | whole | −57.6716 | −41.6300 | −0.002 | O–C 1.14 | C–Fr 3.54, O–Fr 4.14 | 3.67 | 0.13 | yes |
| whole | whole | −57.6524 | −41.6300 | 0.017 | O–C 1.13 | C–Fr 4.42, O–Fr 4.44 | 4.22 | 0.13 | yes |
| whole | whole | −57.6450 | −41.6300 | 0.025 | O–C 1.14 | C–Fr 4.05, O–Fr 4.51 | 4.01 | 0.15 | yes |

### NH₃

| Started | Ended | Energy (eV) | E_slab (eV) | Adsorption energy (eV) | Its bonds (Å) | Closest contacts (Å) | Height (Å) | Face's largest move (Å) | Counts |
| --- | --- | --- | --- | --- | --- | --- | --- | --- | --- |
| whole | whole | −62.8774 | −41.6300 | −0.471 | N–H 1.01, N–H 1.01, N–H 1.01 | N–Fr 3.28, H–Fr 3.74 | 2.77 | 0.17 | yes |
| whole | whole | −62.8484 | −41.6300 | −0.442 | N–H 1.01, N–H 1.01, N–H 1.01 | N–Fr 3.29, H–Fr 3.71 | 2.67 | 0.19 | yes |
| whole | whole | −62.8390 | −41.6300 | −0.432 | N–H 1.01, N–H 1.01, N–H 1.01 | N–Fr 3.27, H–Fr 3.66 | 2.62 | 0.28 | yes |
| whole | whole | −62.8382 | −41.6300 | −0.431 | N–H 1.01, N–H 1.01, N–H 1.02 | H–Hg 3.00, N–Fr 3.25 | 1.55 | 0.36 | yes |
| whole | whole | −62.8340 | −41.6300 | −0.427 | N–H 1.01, N–H 1.01, N–H 1.01 | N–Fr 3.29, H–Fr 3.62 | 2.93 | 0.16 | yes |
| whole | whole | −62.8328 | −41.6300 | −0.426 | N–H 1.01, N–H 1.01, N–H 1.01 | N–Fr 3.26, H–Fr 3.72 | 3.30 | 0.15 | yes |
| whole | whole | −62.8295 | −41.6300 | −0.423 | N–H 1.01, N–H 1.01, N–H 1.01 | N–Fr 3.29, H–Fr 3.64 | 3.04 | 0.16 | yes |
| whole | whole | −62.8294 | −41.6300 | −0.423 | N–H 1.01, N–H 1.01, N–H 1.01 | N–Fr 3.28, H–Fr 3.75 | 3.36 | 0.18 | yes |
| whole | whole | −62.8197 | −41.6300 | −0.413 | N–H 1.01, N–H 1.01, N–H 1.01 | N–Fr 3.31, H–Fr 3.74 | 3.24 | 0.15 | yes |
| whole | whole | −62.8182 | −41.6300 | −0.411 | N–H 1.01, N–H 1.01, N–H 1.01 | N–Fr 3.25, H–Fr 3.71 | 3.33 | 0.17 | yes |
| whole | whole | −62.8164 | −41.6300 | −0.410 | N–H 1.01, N–H 1.01, N–H 1.01 | N–Fr 3.25, H–Fr 3.67 | 3.39 | 0.13 | yes |
| whole | whole | −62.8149 | −41.6300 | −0.408 | N–H 1.01, N–H 1.01, N–H 1.01 | N–Fr 3.28, H–Fr 3.70 | 3.06 | 0.18 | yes |
| whole | whole | −62.8096 | −41.6300 | −0.403 | N–H 1.01, N–H 1.01, N–H 1.02 | N–Fr 3.29, H–Hg 3.35 | 1.85 | 0.32 | yes |
| whole | whole | −62.5687 | −41.6300 | −0.162 | N–H 1.01, N–H 1.01, N–H 1.01 | H–Fr 3.66, N–Fr 4.01 | 3.41 | 0.17 | yes |

For the most strongly bound try, H₂O, split, E = −57.8469 − (−41.6300) − (−15.3019) = −0.915 eV. The whole search took 2 minutes on a machine with 60 CPU cores.

## Result

| Molecule | PET-MAD (eV) | Closest contacts (Å) |
| --- | --- | --- |
| H₂O, split | −0.91 | H–Hg 2.04, O–Fr 2.88 |
| H₂O | −0.51 | H–Hg 2.64, O–Fr 3.17 |
| NH₃ | −0.47 | N–Fr 3.28, H–Fr 3.74 |
| CO₂ | −0.35 | O–Fr 4.19, C–Fr 5.06 |
| CO | −0.23 | C–Hg 2.62, O–Fr 3.42 |

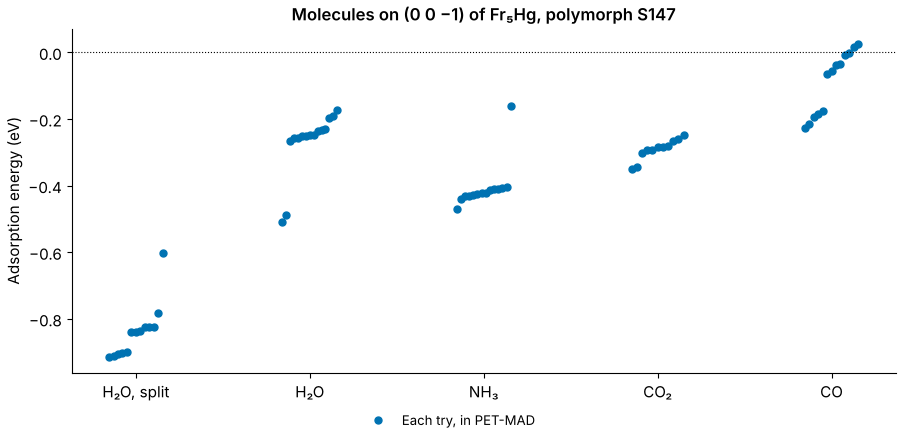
The adsorption energy at the end of each try that counts. Below zero the molecule is bound.

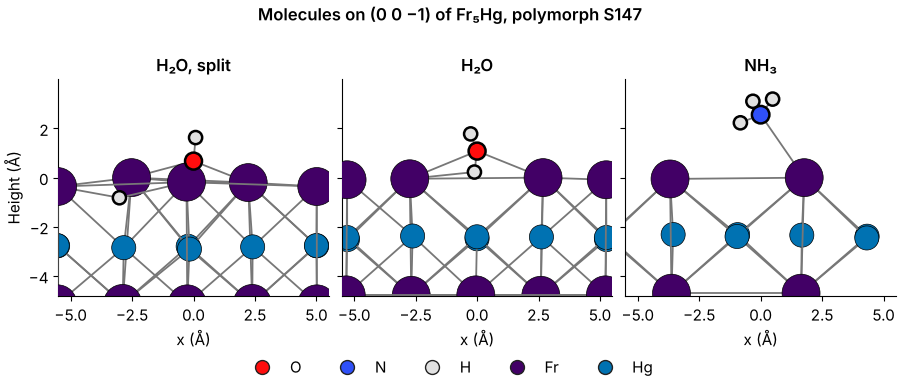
The geometries of the most strongly bound molecules in PET-MAD, seen along y, with a slice of the slab 7.2 Å deep. The molecule's atoms have heavy outlines and are drawn in front, and heights are from the face's outermost atom, which can lie outside the slice.

## Limits

These are static energies at 0 K for one molecule in each cell, with no zero-point energy or entropy. No barrier to splitting was calculated, and a search from random starts can miss the lowest site. Molecules with a spin, such as O₂, were left out, as PET-MAD has none. CO₂ was only started straight, and its lowest try stayed nearly so. Bent and bonded to the face, it might bind far more strongly. A try of CO₂ that ended 5.0 Å from the slab still has −0.29 eV, so PET-MAD probably overbinds this molecule by about that much. A try of CO that ended 6.0 Å from the slab still has −0.24 eV, so PET-MAD probably overbinds this molecule by about that much. Spin–orbit coupling is left out, though it is strong in Hg and Fr. No try has a value in DFT, so these have no error bar.
